# The statistical mechanics of Tb2H5Cl

The nominal charges in Tb2H5Cl are Tb +3, H -1 and Cl -1. This works out the orderings within each of its polymorphs, which polymorph is lowest at each temperature, and whether it would split into other compounds. These energies come from a learned interatomic potential, not from DFT, and are for static structures at zero pressure. Heights are in meV per atom above the lowest state that the search found. A structure is given by its space group, its conventional cell in Å and degrees, and one atom of each site, with its Wyckoff position and fractional coordinates. Wave vectors and meshes refer to the primitive cell that was calculated, which isn't always the one printed. An atom's neighbours are those within 1.2 times the distance of its nearest, with each distance scaled by the two atoms' covalent radii, and any within the sum of those radii.

## Exchanges

The energy in eV to exchange two atoms and relax, from the cheapest to the dearest exchange tried:
In S1, in a cell of 48 atoms: H with Cl, 2.23 to 2.74.
In S2, in a cell of 48 atoms: H with Cl, 2.20 to 2.74.
In S4, in a cell of 64 atoms: H with Cl, 0.67 to 2.41.
In S5, in a cell of 64 atoms: H with Cl, 0.74 to 2.44.
In S6, in a cell of 64 atoms: H with Cl, 0.67 to 2.43.
In S8, in a cell of 48 atoms: H with Cl, 2.43 to 2.81.
In S11, in a cell of 64 atoms: H with Cl, 0.52 to 2.45.
In S12, in a cell of 64 atoms: H with Cl, 0.52 to 2.03.
In S13, in a cell of 48 atoms: H with Cl, 0.64 to 2.40.
In S14, in a cell of 48 atoms: H with Cl, 0.68 to 2.39.
In S15, in a cell of 48 atoms: H with Cl, 0.50 to 2.50.
In S16, in a cell of 64 atoms: H with Cl, 0.67 to 1.40.

## Competing phases

47 phases of these elements were relaxed in the same potential. They are known or predicted structures, some with an element swapped. The lowest mixture of them with the composition Tb2H5Cl, by shares of the atoms, with formation energies in eV per atom:
0.5000 of TbH3 (P63cm), -0.6453
0.5000 of TbH2Cl (R-3m), -1.3074
The mixture's formation energy is -0.9764 and that of the lowest state of Tb2H5Cl is -0.9758 eV per atom, so the crystal lies 0.6 meV/atom above the mixture at 0 K, without zero-point energy. At 0 K in this potential, Tb2H5Cl is unstable against decomposition into TbH3 and TbH2Cl. A competing phase that the list lacks would raise that height.

Other phases, with the space group that each started in, its formation energy in eV per atom and its height in meV per atom above that mixture's plane, which isn't unique, as the mixture has fewer phases than elements:
Tb2H5 (I41/amd) -0.685, 0
Tb4H9 (I4/mmm) -0.706, +4
TbH3 (P63/mmc) -0.641, +5
Tb4H11 (I4/mmm) -0.653, +11
Tb10H21 (P-1) -0.715, +12
TbH2 (Fm-3m) -0.725, +14
TbHCl2 (P63/mmc) -1.931, +39
TbH3 (Fm-3m) -0.601, +44
TbHCl (R-3m) -1.522, +100
H2 (Cmce) 0.000, +364
H2 (I4/mmm) 0.001, +365
H2 (P63/mmc) 0.003, +367
H2 (I4/mmm) 0.003, +368
TbH (P42/mmc) -0.516, +411
H7Cl (P21) -0.127, +568
Tb3H2 (P63/mmc) -0.384, +654
H3Cl (Pm) -0.252, +774
H2Cl (P-1) -0.337, +910
Tb3H (Pmma) -0.232, +975
Tb4H (Pm-3m) -0.165, +1098
HCl (Cmc21) -0.534, +1155
HCl (Pnma) -0.533, +1156
HCl (C2/c) -0.530, +1158
Tb8H (P-3m1) -0.084, +1280
Tb (P63/mmc) 0.000, +1489
Tb (R-3m) 0.007, +1496
Tb (P63/mmc) 0.014, +1503
HCl2 (Cm) -0.336, +1794
HCl3 (P-1) -0.262, +2089
HCl5 (Cm) -0.156, +2415
Cl2 (Cmce) 0.000, +3013
Cl2 (P42/ncm) 0.080, +3093

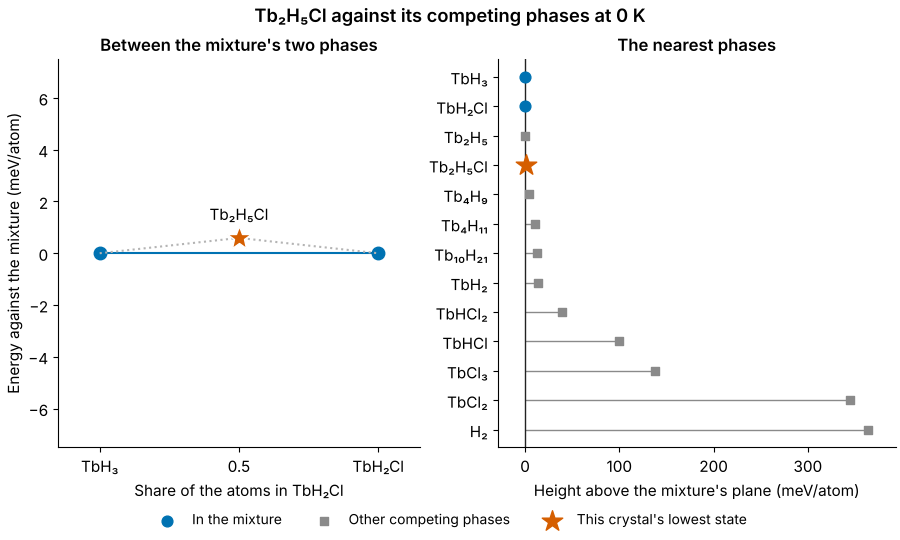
At 0 K the lowest state of Tb2H5Cl lies 0.6 meV/atom above the lowest mixture of the competing phases that were tried, which by shares of the atoms is 50% TbH3 and 50% TbH2Cl. On the right, the lowest form of each nearby phase is set against a plane through the mixture's energies. With fewer phases than elements that plane isn't unique, so the other phases' heights depend on its choice.

## The polymorphs against temperature

A polymorph is one ordered structure, or one framework with all its orderings, and states of nearly the same structure count as one. Its free energy is its static energy, with the free energy of its own orderings if it has any, plus harmonic vibrations, which for a framework are interpolated between those of up to three orderings. The symmetry copies of a framework's lowest ordering don't count as entropy in it. Polymorphs don't mix: at each temperature the crystal takes the one of lowest free energy. The harmonic estimate flatters floppy frameworks, above all when hot, and knows nothing of melting. Orderings are worked out for only a few frameworks at most, so any other polymorph has no entropy of mixing, and its free energy is an upper bound.

In this potential, at 100, 200, 300 and 450 K Tb2H5Cl is within 5 meV/atom of TbH2Cl and TbH3, which is taken as too close to call; at 600 K it is within 5 meV/atom of Tb2H5, TbH2Cl and H2 gas, which is taken as too close to call; at 750 K it is unstable, and would split into Tb2H5, TbH2Cl and H2 gas; at 900 K it is unstable, and would split into TbH2, TbHCl2 and H2 gas. The products are the lowest mixture of the competing phases at each temperature, as ordered harmonic solids or ideal gases at 1 bar. There are no liquids, so a temperature at which a gas appears is rough. They form no solid solutions, which flatters a hot crystal. Nothing here says how fast it would split. Among the products at 0 K, TbH2Cl came from a known structure with an element swapped.

